# Charges and bonding: V3Sn5ClO12, polymorph F1

The nominal charges in V3Sn5ClO12 are V +5, Sn +2, Cl -1 and O -2.

Values are for ordering F1-1 (Cm) alone. It stands for 93% of this polymorph's weight at 300 K, which includes any orderings that have no DFT of their own.

Bader's analysis divides space at the surfaces across which the electron density has no gradient, so that each nucleus has a basin. The basins were found in the density of all electrons, rebuilt from the projector-augmented waves, with the weights of Yu and Trinkle in critic2. The smooth valence density was then added up in them, since a grid can't resolve the cusps at the nuclei.

The cell has 63 atoms, and these vectors in Å, which fix the axes x, y and z and all fractional coordinates: a₁ = (8.5061, -0.0013, -0.0005); a₂ = (3.3962, 7.8017, -0.0010); a₃ = (3.9469, 2.5889, 12.3733). The density is that of r²SCAN+rVV10 in VASP at 600 eV, on a 5×5×3 mesh of k-points, and is tabulated on a grid of 128×128×192 points. A Hubbard U − J of 2.7 eV on the d shell of V is added, as calculated in VASP for this composition, chosen within the range tried to match HSE06's moment, and the structure is kept as it was relaxed, without a U and with the relaxation's own spins. That relaxation ended with no gap. The spins are in the lowest collinear order that was found for a cell of 63 atoms, with all parallel.

```
       N       E                     dE             d eps       ncg     rms          rms(c)
DAV:   1     0.204165227420E+05    0.20417E+05   -0.10783E+05 89430   0.106E+04
DAV:   2     0.923045353093E+04   -0.11186E+05   -0.94296E+04 69405   0.256E+03
DAV:   3     0.240933718282E+04   -0.68211E+04   -0.63788E+04 76290   0.963E+02
DAV:   4    -0.197321966644E+02   -0.24291E+04   -0.22552E+04106005   0.788E+02
DAV:   5    -0.776175362153E+03   -0.75644E+03   -0.69253E+03106050   0.598E+02
DAV:   6    -0.102254616946E+04   -0.24637E+03   -0.23297E+03109410   0.363E+02    0.966E+01
DAV:   7    -0.822767356283E+03    0.19978E+03   -0.80166E+02109230   0.238E+02    0.575E+01
DAV:   8    -0.833672024215E+03   -0.10905E+02   -0.26839E+02109440   0.150E+02    0.500E+01
DAV:   9    -0.840659270331E+03   -0.69872E+01   -0.12784E+02109110   0.927E+01    0.427E+01
DAV:  10    -0.839916710002E+03    0.74256E+00   -0.42938E+01109440   0.846E+01    0.292E+01
DAV:  11    -0.842910422708E+03   -0.29937E+01   -0.45775E+01107580   0.511E+01    0.236E+01
DAV:  12    -0.844186707075E+03   -0.12763E+01   -0.13218E+01108705   0.296E+01    0.184E+01
DAV:  13    -0.845936480989E+03   -0.17498E+01   -0.36435E+00109065   0.169E+01    0.121E+01
DAV:  14    -0.845707371697E+03    0.22911E+00   -0.17715E+00109005   0.168E+01    0.841E+00
DAV:  15    -0.845462747448E+03    0.24462E+00   -0.62864E-01107715   0.702E+00    0.565E+00
DAV:  16    -0.845201844534E+03    0.26090E+00   -0.42629E-01104115   0.798E+00    0.305E+00
DAV:  17    -0.845231886032E+03   -0.30041E-01   -0.18396E-01108165   0.232E+00    0.269E+00
DAV:  18    -0.845255677498E+03   -0.23791E-01   -0.20503E-02108510   0.137E+00    0.288E+00
DAV:  19    -0.845323118627E+03   -0.67441E-01   -0.53796E-02105180   0.181E+00    0.279E+00
DAV:  20    -0.845431704404E+03   -0.10859E+00   -0.31416E-01107175   0.367E+00    0.329E+00
DAV:  21    -0.845446869796E+03   -0.15165E-01   -0.62672E-02108630   0.202E+00    0.261E+00
DAV:  22    -0.845450892082E+03   -0.40223E-02   -0.33552E-02106410   0.116E+00    0.230E+00
DAV:  23    -0.845448770053E+03    0.21220E-02   -0.37355E-02104490   0.143E+00    0.127E+00
DAV:  24    -0.845450438366E+03   -0.16683E-02   -0.33335E-02108630   0.142E+00    0.515E-01
DAV:  25    -0.845455009166E+03   -0.45708E-02   -0.17665E-02107490   0.986E-01    0.366E-01
DAV:  26    -0.845455006791E+03    0.23755E-05   -0.25416E-03108345   0.491E-01    0.260E-01
DAV:  27    -0.845456099643E+03   -0.10929E-02   -0.59256E-03 89790   0.594E-01    0.205E-01
DAV:  28    -0.845456122464E+03   -0.22821E-04   -0.30186E-03 93750   0.430E-01    0.115E-01
DAV:  29    -0.845456405044E+03   -0.28258E-03   -0.81258E-04 91140   0.273E-01    0.816E-02
DAV:  30    -0.845456647048E+03   -0.24200E-03   -0.44234E-04 85275   0.156E-01    0.753E-02
DAV:  31    -0.845456820824E+03   -0.17378E-03   -0.34368E-04 74220   0.151E-01    0.617E-02
DAV:  32    -0.845457024808E+03   -0.20398E-03   -0.27489E-04 65295   0.117E-01    0.562E-02
DAV:  33    -0.845457217735E+03   -0.19293E-03   -0.28592E-04 57810   0.118E-01    0.482E-02
DAV:  34    -0.845457446012E+03   -0.22828E-03   -0.78309E-04 63705   0.168E-01    0.408E-02
DAV:  35    -0.845457626413E+03   -0.18040E-03   -0.12007E-03 77820   0.170E-01    0.339E-02
DAV:  36    -0.845457723403E+03   -0.96990E-04   -0.40177E-04 60165   0.122E-01    0.241E-02
DAV:  37    -0.845457770706E+03   -0.47304E-04   -0.22279E-04 58920   0.917E-02    0.157E-02
DAV:  38    -0.845457799768E+03   -0.29061E-04   -0.16351E-04 61515   0.670E-02    0.132E-02
DAV:  39    -0.845457807607E+03   -0.78391E-05   -0.30582E-05 46395   0.474E-02
   1 F= -.84545781E+03 E0= -.84544681E+03  d E =-.219990E-01  mag=    15.8284
```

This is critic2's table, with the atoms in order of atomic number. Volumes are in bohr³, each of 0.14818 Å³. The last column has the valence electrons in each basin, and the columns cp, ncp and mult, which label the sites, aren't used. Nor are Pop and Lap, the sums of the whole density and its Laplacian, which the cusps spoil.

```
* Integrated atomic properties
# Integrable properties 1 to 4
# Id   cp   ncp   Name  Z   mult     Volume            Pop             Lap          electrons
  1    1    1      O    8   --   8.78876066E+01  9.25566118E+00 -5.49867545E+00  7.26966057E+00
  2    2    2      O    8   --   8.10326086E+01  9.29999500E+00  2.06185925E+00  7.32440896E+00
  3    3    3      O    8   --   8.25990235E+01  9.31616641E+00 -6.54647590E+00  7.28965014E+00
  4    4    4      O    8   --   8.68828706E+01  9.25810648E+00 -1.42492347E+00  7.24547951E+00
  5    5    5      O    8   --   8.45860024E+01  9.28075783E+00 -2.73551532E+00  7.31130266E+00
  6    6    6      O    8   --   9.02194808E+01  9.31770621E+00 -2.21868330E-01  7.28810631E+00
  7    7    7      O    8   --   8.54160358E+01  9.26889123E+00 -1.11987893E+00  7.27812755E+00
  8    8    8      O    8   --   8.96642246E+01  9.25025533E+00 -9.56137132E-01  7.28815634E+00
  9    9    9      O    8   --   8.10019984E+01  9.29602832E+00 -2.21279979E+00  7.29403196E+00
  10   10   10     O    8   --   9.08966265E+01  9.32174496E+00 -1.01819907E+00  7.28241821E+00
  11   11   11     O    8   --   8.27180741E+01  9.33498265E+00  1.74725048E+00  7.30677339E+00
  12   12   12     O    8   --   8.28917297E+01  9.32262018E+00 -5.20814223E+00  7.27504469E+00
  13   13   13     O    8   --   8.89122162E+01  9.23976063E+00 -1.69541992E+00  7.26123455E+00
  14   14   14     O    8   --   8.14300171E+01  9.40712234E+00 -1.67465009E+00  7.32445046E+00
  15   15   15     O    8   --   8.45805509E+01  9.32431775E+00 -1.15979120E+01  7.31998499E+00
  16   16   16     O    8   --   8.66465288E+01  9.26510005E+00 -5.68764624E+00  7.27801140E+00
  17   17   17     O    8   --   8.34272718E+01  9.34184363E+00  9.19826722E+00  7.31851816E+00
  18   18   18     O    8   --   8.97610980E+01  9.25770848E+00 -3.62877243E-01  7.28599270E+00
  19   19   19     O    8   --   8.06229354E+01  9.11027104E+00  3.93781393E+00  7.13875938E+00
  20   20   20     O    8   --   8.98978506E+01  9.26863490E+00  2.43443020E-01  7.26372186E+00
  21   21   21     O    8   --   8.09838848E+01  9.29255020E+00 -2.39589320E+00  7.29428038E+00
  22   22   22     O    8   --   9.09051464E+01  9.33883694E+00 -9.51366199E-01  7.28243789E+00
  23   23   23     O    8   --   8.26754176E+01  9.33901931E+00  1.75403920E+00  7.30679523E+00
  24   24   24     O    8   --   8.38842433E+01  9.33041648E+00  6.58738198E+00  7.29495464E+00
  25   25   25     O    8   --   8.78543709E+01  9.25346659E+00 -6.03351446E+00  7.26940685E+00
  26   26   26     O    8   --   8.11071879E+01  9.29696896E+00  1.34823038E+00  7.32513362E+00
  27   27   27     O    8   --   8.26196846E+01  9.27951053E+00 -2.79938337E+00  7.28993081E+00
  28   28   28     O    8   --   8.68958134E+01  9.29128817E+00 -9.02018823E-01  7.24540580E+00
  29   29   29     O    8   --   8.34792931E+01  9.31007901E+00  3.79669983E+00  7.31843602E+00
  30   30   30     O    8   --   8.97377819E+01  9.27232190E+00 -1.58436665E-01  7.28612868E+00
  31   31   31     O    8   --   8.54291824E+01  9.28869061E+00 -5.97117975E+00  7.27837811E+00
  32   32   32     O    8   --   8.98930321E+01  9.25555201E+00  1.85810132E-01  7.26395443E+00
  33   33   33     O    8   --   8.31521055E+01  9.30840987E+00  6.49603090E-01  7.32197510E+00
  34   34   34     O    8   --   8.90657031E+01  9.17168013E+00  1.41307524E-01  7.18400127E+00
  35   35   35     O    8   --   7.80535447E+01  9.41823046E+00 -2.87971338E+00  7.29546575E+00
  36   36   36     O    8   --   8.39281995E+01  9.29174877E+00 -1.38508536E+00  7.29541646E+00
  37   37   37     Cl   17  --   1.57785582E+02  1.81756336E+01  1.35822189E+00  7.66827675E+00
  38   38   38     Cl   17  --   1.55707605E+02  1.76251964E+01  1.10069063E+00  7.70397242E+00
  39   39   39     Cl   17  --   1.55736388E+02  1.77694654E+01  7.55666743E-01  7.70406766E+00
  40   40   40     V    23  --   4.80370853E+01  2.02343491E+01  1.70851444E+00  1.07426822E+01
  41   41   41     V    23  --   5.22260139E+01  2.06548916E+01  1.36283013E+01  1.09885368E+01
  42   42   42     V    23  --   5.56043671E+01  2.04785009E+01  9.38005624E-01  1.10172015E+01
  43   43   43     V    23  --   5.17374346E+01  2.46709336E+01  3.91839089E+00  1.09797602E+01
  44   44   44     V    23  --   5.50259997E+01  2.04066999E+01 -3.83292347E+00  1.10249110E+01
  45   45   45     V    23  --   5.31237669E+01  2.02620701E+01 -7.90478467E+00  1.09743822E+01
  46   46   46     V    23  --   4.81270766E+01  2.01195909E+01  1.73538945E+00  1.07678219E+01
  47   47   47     V    23  --   5.50356779E+01  2.03048887E+01 -4.23364886E+00  1.10249317E+01
  48   48   48     V    23  --   5.31267582E+01  2.11646981E+01 -4.23722593E+00  1.09749969E+01
  49   49   49     Sn   50  --   6.72768035E+01  7.06009604E+01  2.93715106E+00  1.14736981E+01
  50   50   50     Sn   50  --   1.50068072E+02  4.69885866E+01 -1.11561362E+01  1.27980183E+01
  51   51   51     Sn   50  --   7.16593409E+01  5.09430640E+01  1.79339948E+01  1.15521561E+01
  52   52   52     Sn   50  --   6.72692260E+01  4.60609101E+01  6.02874926E+00  1.14541976E+01
  53   53   53     Sn   50  --   1.52426262E+02  4.70924171E+01  6.22014460E-01  1.28047435E+01
  54   54   54     Sn   50  --   1.50117424E+02  4.70563738E+01 -6.15786386E+00  1.27984224E+01
  55   55   55     Sn   50  --   6.72605486E+01  4.59810192E+01  4.82140338E+00  1.14397199E+01
  56   56   56     Sn   50  --   1.54389242E+02  4.72356031E+01  7.82381054E-01  1.28253495E+01
  57   57   57     Sn   50  --   7.11784920E+01  4.56371564E+01  3.43819949E+00  1.15443328E+01
  58   58   58     Sn   50  --   6.72618542E+01  5.31310399E+01  1.36739702E+00  1.14729898E+01
  59   59   59     Sn   50  --   1.52677981E+02  4.69547528E+01 -1.08415396E+00  1.28251341E+01
  60   60   60     Sn   50  --   6.72577725E+01  4.57876501E+01  4.34499531E+00  1.14395225E+01
  61   61   61     Sn   50  --   6.72673910E+01  4.64679761E+01  6.39998635E+00  1.14545420E+01
  62   62   62     Sn   50  --   1.52469898E+02  4.70728548E+01  7.73380228E-01  1.28054001E+01
  63   63   63     Sn   50  --   7.11784625E+01  4.56700292E+01  3.79990985E+00  1.15442995E+01
------------------------------------------------------------------------------------------------
  Sum                            5.54177187E+03  1.30902376E+03  1.10129683E-11  5.64000002E+02
```

critic2 took 8.5 s, reading the grids included, with 16 threads (AMD EPYC).

The basins hold 564.000 of the cell's 564 valence electrons, and fill 821.21 of its 821.21 Å³. An atom's charge is the valence count that the calculation gives it, less the electrons N in its basin. Its radius is that of a sphere of the basin's volume.

The moments are sums of VASP's spin density in soft-edged spheres round the atoms, as large as can be without overlapping (radii O 0.80 Å, V 0.80 Å). They miss the spin between the spheres, so they can lie below VASP's projected moments.

| Site | Atoms | Fractional position | Valence | N | Charge (e) | Volume (Å³) | Radius (Å) | Moment in a sphere (μB) |
| --- | --- | --- | --- | --- | --- | --- | --- | --- |
| V1 | 1 | 0.845 0.846 0.313 | 13 | 10.743 | +2.257 | 7.12 | 1.19 | +0.88 |
| V2 | 1 | 0.572 0.573 0.140 | 13 | 10.989 | +2.011 | 7.74 | 1.23 | +1.40 |
| V3 | 1 | 0.596 0.597 0.697 | 13 | 11.017 | +1.983 | 8.24 | 1.25 | +1.40 |
| V4 | 1 | 0.274 0.275 0.094 | 13 | 10.980 | +2.020 | 7.67 | 1.22 | +1.39 |
| V5 | 2 | 0.942 0.617 0.561 | 13 | 11.025 | +1.975 | 8.15 | 1.25 | +1.40, +1.40 |
| V6 | 2 | 0.238 0.909 0.137 | 13 | 10.975 | +2.025 | 7.87 | 1.23 | +1.38, +1.38 |
| V7 | 1 | 0.012 0.013 0.938 | 13 | 10.768 | +2.232 | 7.13 | 1.19 | +0.92 |
| Sn1 | 2 | 0.610 0.945 0.098 | 14 | 11.473 | +2.527 | 9.97 | 1.34 | +0.01, +0.01 |
| Sn2 | 2 | 0.425 0.096 0.840 | 14 | 12.798 | +1.202 | 22.24 | 1.74 | 0.00, 0.00 |
| Sn3 | 1 | 0.290 0.290 0.561 | 14 | 11.552 | +2.448 | 10.62 | 1.36 | +0.01 |
| Sn4 | 2 | 0.335 0.675 0.933 | 14 | 11.454 | +2.546 | 9.97 | 1.34 | +0.01, +0.01 |
| Sn5 | 2 | 0.430 0.761 0.382 | 14 | 12.805 | +1.195 | 22.59 | 1.75 | 0.00, 0.00 |
| Sn6 | 2 | 0.519 0.178 0.303 | 14 | 11.440 | +2.560 | 9.97 | 1.34 | +0.01, +0.01 |
| Sn7 | 1 | 0.095 0.096 0.378 | 14 | 12.825 | +1.175 | 22.88 | 1.76 | 0.00 |
| Sn8 | 2 | 0.246 0.910 0.680 | 14 | 11.544 | +2.456 | 10.55 | 1.36 | +0.01, +0.01 |
| Sn9 | 1 | 0.768 0.769 0.830 | 14 | 12.825 | +1.175 | 22.62 | 1.75 | 0.00 |
| Cl1 | 1 | 0.436 0.437 0.615 | 7 | 7.668 | -0.668 | 23.38 | 1.77 | 0.00 |
| Cl2 | 2 | 0.102 0.769 0.608 | 7 | 7.704 | -0.704 | 23.08 | 1.77 | 0.00, 0.00 |
| O1 | 2 | 0.347 0.677 0.775 | 6 | 7.270 | -1.270 | 13.02 | 1.46 | 0.00, 0.00 |
| O2 | 2 | 0.458 0.796 0.207 | 6 | 7.325 | -1.325 | 12.01 | 1.42 | +0.01, +0.01 |
| O3 | 2 | 0.588 0.913 0.343 | 6 | 7.290 | -1.290 | 12.24 | 1.43 | 0.00, 0.00 |
| O4 | 2 | 0.483 0.800 0.578 | 6 | 7.245 | -1.245 | 12.88 | 1.45 | -0.03, -0.03 |
| O5 | 1 | 0.716 0.717 0.034 | 6 | 7.311 | -1.311 | 12.53 | 1.44 | -0.01 |
| O6 | 1 | 0.404 0.405 0.975 | 6 | 7.288 | -1.288 | 13.37 | 1.47 | -0.01 |
| O7 | 2 | 0.373 0.706 0.069 | 6 | 7.278 | -1.278 | 12.66 | 1.45 | -0.01, -0.01 |
| O8 | 1 | 0.450 0.450 0.263 | 6 | 7.288 | -1.288 | 13.29 | 1.47 | -0.01 |
| O9 | 2 | 0.265 0.944 0.882 | 6 | 7.294 | -1.294 | 12.00 | 1.42 | 0.00, 0.00 |
| O10 | 2 | 0.514 0.164 0.463 | 6 | 7.282 | -1.282 | 13.47 | 1.48 | -0.01, -0.01 |
| O11 | 2 | 0.396 0.062 0.672 | 6 | 7.307 | -1.307 | 12.25 | 1.43 | 0.00, 0.00 |
| O12 | 1 | 0.820 0.821 0.171 | 6 | 7.275 | -1.275 | 12.28 | 1.43 | -0.01 |
| O13 | 1 | 0.013 0.014 0.778 | 6 | 7.261 | -1.261 | 13.18 | 1.47 | 0.00 |
| O14 | 1 | 0.131 0.132 0.198 | 6 | 7.324 | -1.324 | 12.07 | 1.42 | -0.01 |
| O15 | 1 | 0.250 0.251 0.351 | 6 | 7.320 | -1.320 | 12.53 | 1.44 | 0.00 |
| O16 | 1 | 0.137 0.139 0.569 | 6 | 7.278 | -1.278 | 12.84 | 1.45 | +0.01 |
| O17 | 2 | 0.386 0.054 0.030 | 6 | 7.318 | -1.318 | 12.37 | 1.43 | -0.01, -0.01 |
| O18 | 2 | 0.069 0.753 0.971 | 6 | 7.286 | -1.286 | 13.30 | 1.47 | 0.00, 0.00 |
| O19 | 1 | 0.035 0.037 0.061 | 6 | 7.139 | -1.139 | 11.95 | 1.42 | -0.11 |
| O20 | 2 | 0.102 0.790 0.257 | 6 | 7.264 | -1.264 | 13.32 | 1.47 | -0.02, -0.02 |
| O21 | 2 | 0.479 0.163 0.162 | 6 | 7.295 | -1.295 | 12.43 | 1.44 | 0.00, 0.00 |
| O22 | 1 | 0.607 0.608 0.863 | 6 | 7.322 | -1.322 | 12.32 | 1.43 | -0.01 |
| O23 | 1 | 0.832 0.833 0.453 | 6 | 7.184 | -1.184 | 13.20 | 1.47 | -0.06 |
| O24 | 1 | 0.742 0.743 0.667 | 6 | 7.295 | -1.295 | 11.57 | 1.40 | 0.00 |

For an error bar the charges were found again in r²SCAN+U with lighter settings: 500 eV, a 2×2×1 mesh, a grid of 108×108×160 points and no rVV10.

```
* Integrated atomic properties
# Integrable properties 1 to 4
# Id   cp   ncp   Name  Z   mult     Volume            Pop             Lap          electrons
  1    1    1      O    8   --   8.78539280E+01  9.27591619E+00  2.85869930E+00  7.26881958E+00
  2    2    2      O    8   --   8.09994278E+01  9.33477783E+00  1.44111134E+00  7.32689564E+00
  3    3    3      O    8   --   8.26708273E+01  9.25538067E+00  2.48196784E-01  7.29144805E+00
  4    4    4      O    8   --   8.68557668E+01  9.18188850E+00 -4.04985315E+00  7.24452914E+00
  5    5    5      O    8   --   8.45789047E+01  9.24358938E+00  2.37834970E+01  7.31251531E+00
  6    6    6      O    8   --   9.03139513E+01  9.27739884E+00  3.82665736E+00  7.28866361E+00
  7    7    7      O    8   --   8.52796845E+01  9.27103111E+00 -7.58662176E+00  7.27592187E+00
  8    8    8      O    8   --   8.97514276E+01  9.25976395E+00 -2.34313846E-01  7.28843825E+00
  9    9    9      O    8   --   8.10130181E+01  9.32667993E+00  1.56195620E+00  7.29464345E+00
  10   10   10     O    8   --   9.08306430E+01  9.27488885E+00 -1.54153722E+00  7.28103986E+00
  11   11   11     O    8   --   8.27166688E+01  9.25378564E+00 -7.52936512E-01  7.30888663E+00
  12   12   12     O    8   --   8.28814894E+01  9.21745841E+00 -1.10940333E+01  7.27500633E+00
  13   13   13     O    8   --   8.89132988E+01  9.18650513E+00 -9.24663359E+00  7.26189094E+00
  14   14   14     O    8   --   8.14309639E+01  9.29617692E+00 -6.23913461E-01  7.32581525E+00
  15   15   15     O    8   --   8.46195453E+01  9.50824562E+00 -3.07708125E-01  7.32189987E+00
  16   16   16     O    8   --   8.65493264E+01  9.47493796E+00  3.68963501E+00  7.27810707E+00
  17   17   17     O    8   --   8.34657694E+01  9.30380947E+00 -2.03810146E+00  7.32137493E+00
  18   18   18     O    8   --   8.98124886E+01  9.22932614E+00  3.73280439E+00  7.28622658E+00
  19   19   19     O    8   --   8.04846392E+01  9.13507758E+00  5.74571116E-01  7.13358142E+00
  20   20   20     O    8   --   8.99860726E+01  9.30748029E+00  6.85400370E-01  7.26321276E+00
  21   21   21     O    8   --   8.09930452E+01  9.34596850E+00  1.16519251E+00  7.29485964E+00
  22   22   22     O    8   --   9.08361564E+01  9.25633047E+00 -7.68920182E-01  7.28100173E+00
  23   23   23     O    8   --   8.26740294E+01  9.25479283E+00 -8.96039715E-01  7.30888420E+00
  24   24   24     O    8   --   8.37579869E+01  9.27453651E+00 -2.54479160E-01  7.29383052E+00
  25   25   25     O    8   --   8.78210584E+01  9.28913070E+00  2.33672188E+00  7.26856292E+00
  26   26   26     O    8   --   8.10774948E+01  9.31517946E+00  2.62565616E+00  7.32767266E+00
  27   27   27     O    8   --   8.26907222E+01  9.26319944E+00  1.00130664E+00  7.29168392E+00
  28   28   28     O    8   --   8.68708638E+01  9.18010479E+00 -5.67602882E+00  7.24447491E+00
  29   29   29     O    8   --   8.35130487E+01  9.30628947E+00 -1.94601174E+00  7.32122568E+00
  30   30   30     O    8   --   8.97887669E+01  9.24481535E+00  2.74737848E+00  7.28640660E+00
  31   31   31     O    8   --   8.52895527E+01  9.28923137E+00 -8.46451591E+00  7.27638663E+00
  32   32   32     O    8   --   8.99810617E+01  9.30942945E+00  1.01982771E+00  7.26354443E+00
  33   33   33     O    8   --   8.31289002E+01  9.29182036E+00  5.57298633E+00  7.32348976E+00
  34   34   34     O    8   --   8.90683568E+01  9.15848240E+00 -3.45818699E+00  7.18131568E+00
  35   35   35     O    8   --   7.80724862E+01  9.29363871E+00 -4.91574433E+00  7.29595225E+00
  36   36   36     O    8   --   8.38041465E+01  9.30314651E+00 -6.31030296E-01  7.29421681E+00
  37   37   37     Cl   17  --   1.57651082E+02  1.72942399E+01 -8.47269723E-01  7.66844686E+00
  38   38   38     Cl   17  --   1.55562755E+02  1.77854702E+01  2.35002362E+00  7.70486471E+00
  39   39   39     Cl   17  --   1.55591351E+02  1.77969340E+01  1.24392707E+00  7.70493487E+00
  40   40   40     V    23  --   4.81256190E+01  1.99228129E+01  6.15722130E-01  1.07482650E+01
  41   41   41     V    23  --   5.23331437E+01  2.07854662E+01 -2.28590528E+00  1.09925734E+01
  42   42   42     V    23  --   5.56096353E+01  1.97735238E+01 -9.98903824E-02  1.10178615E+01
  43   43   43     V    23  --   5.18617630E+01  2.02163601E+01  2.05726121E+00  1.09851020E+01
  44   44   44     V    23  --   5.50791261E+01  1.99762577E+01 -7.53105856E-01  1.10273486E+01
  45   45   45     V    23  --   5.32249427E+01  2.16035380E+01  2.41086352E-02  1.09773263E+01
  46   46   46     V    23  --   4.82418982E+01  1.99021139E+01  8.08556146E-02  1.07749326E+01
  47   47   47     V    23  --   5.50879592E+01  2.01580737E+01 -1.56685790E-01  1.10273534E+01
  48   48   48     V    23  --   5.32311376E+01  2.24699744E+01  3.97110480E-01  1.09780089E+01
  49   49   49     Sn   50  --   6.73974517E+01  4.68117609E+01 -8.64997209E-01  1.14738747E+01
  50   50   50     Sn   50  --   1.49779584E+02  4.65358796E+01 -7.21614020E-01  1.27873550E+01
  51   51   51     Sn   50  --   7.17979556E+01  4.58684545E+01  3.65458201E+00  1.15528034E+01
  52   52   52     Sn   50  --   6.74115412E+01  4.66670141E+01  7.39445108E-01  1.14555726E+01
  53   53   53     Sn   50  --   1.52279437E+02  4.72810833E+01  2.94873952E+00  1.27984309E+01
  54   54   54     Sn   50  --   1.49822939E+02  4.67410787E+01 -9.24122843E-01  1.27876000E+01
  55   55   55     Sn   50  --   6.73837133E+01  4.54490041E+01  3.63824405E-01  1.14406476E+01
  56   56   56     Sn   50  --   1.54203114E+02  4.63768445E+01 -5.15087618E+00  1.28184980E+01
  57   57   57     Sn   50  --   7.13448847E+01  4.54993927E+01  2.15159552E-01  1.15456129E+01
  58   58   58     Sn   50  --   6.73805885E+01  4.75836788E+01 -1.11039237E+00  1.14731064E+01
  59   59   59     Sn   50  --   1.52536162E+02  7.70269862E+01 -3.02016833E+00  1.28159869E+01
  60   60   60     Sn   50  --   6.73843600E+01  4.55287495E+01 -2.74780898E-01  1.14405492E+01
  61   61   61     Sn   50  --   6.74084250E+01  4.61207005E+01  1.87595940E+00  1.14559168E+01
  62   62   62     Sn   50  --   1.52319391E+02  4.84437463E+01  4.25151562E+00  1.27989857E+01
  63   63   63     Sn   50  --   7.13463902E+01  4.58919167E+01  1.00658553E+00  1.15456118E+01
------------------------------------------------------------------------------------------------
  Sum                            5.54177187E+03  1.29950127E+03 -1.08468790E-11  5.63999995E+02
```

critic2 took 6.3 s, reading the grids included, with 16 threads (AMD EPYC).

The error bar is the size of the change in each element's mean. It covers the settings, but neither the functional nor the choice of how to divide space.

| Element | First run (e) | Lighter settings (e) | ± |
| --- | --- | --- | --- |
| V | +2.056 | +2.052 | 0.004 |
| Sn | +1.985 | +1.987 | 0.003 |
| Cl | -0.692 | -0.693 | 0.001 |
| O | -1.283 | -1.283 | 0.000 |

Hirshfeld's rule divides space otherwise. It shares the density at each point among the atoms in proportion to their free, neutral densities, and usually gives smaller charges. Here it was applied to the smooth valence density of the first run.

```
* Integrated atomic properties
# Integrable properties 1 to 4
# Id   cp   ncp   Name  Z   mult     Volume            Pop             Lap          electrons
  1    1    1      O    8   --   5.46413122E+01  8.31703405E+00 -2.44954054E+00  6.32682404E+00
  2    2    2      O    8   --   4.95547816E+01  8.29078636E+00 -2.66874914E+00  6.31340388E+00
  3    3    3      O    8   --   5.08016709E+01  8.35409501E+00 -2.55346877E+00  6.32358339E+00
  4    4    4      O    8   --   5.41741529E+01  8.34018612E+00 -2.43397193E+00  6.32739050E+00
  5    5    5      O    8   --   5.18029381E+01  8.28722174E+00 -2.61508676E+00  6.31440964E+00
  6    6    6      O    8   --   5.40658891E+01  8.35294697E+00 -2.52379742E+00  6.31987656E+00
  7    7    7      O    8   --   5.17379491E+01  8.32234911E+00 -2.48318906E+00  6.33098667E+00
  8    8    8      O    8   --   5.35051036E+01  8.28211303E+00 -2.53044924E+00  6.31684621E+00
  9    9    9      O    8   --   5.01408332E+01  8.33156542E+00 -2.57161665E+00  6.32592146E+00
  10   10   10     O    8   --   5.48418387E+01  8.36971622E+00 -2.50239034E+00  6.32662558E+00
  11   11   11     O    8   --   5.12034149E+01  8.35274505E+00 -2.62341950E+00  6.32087914E+00
  12   12   12     O    8   --   5.14400440E+01  8.36579969E+00 -2.51503656E+00  6.31399522E+00
  13   13   13     O    8   --   5.53072997E+01  8.30652644E+00 -2.45583025E+00  6.32364866E+00
  14   14   14     O    8   --   4.97181564E+01  8.40562921E+00 -2.67872546E+00  6.32430738E+00
  15   15   15     O    8   --   5.16240612E+01  8.34027026E+00 -2.59731357E+00  6.32909021E+00
  16   16   16     O    8   --   5.40721381E+01  8.31088440E+00 -2.52563440E+00  6.31812215E+00
  17   17   17     O    8   --   5.08426522E+01  8.34457232E+00 -2.64290872E+00  6.32019883E+00
  18   18   18     O    8   --   5.40310588E+01  8.29381507E+00 -2.51907985E+00  6.31801815E+00
  19   19   19     O    8   --   5.10309904E+01  8.25228459E+00 -2.29841962E+00  6.28403972E+00
  20   20   20     O    8   --   5.38098374E+01  8.32523587E+00 -2.49280135E+00  6.32007282E+00
  21   21   21     O    8   --   5.01281470E+01  8.32782477E+00 -2.57186689E+00  6.32590982E+00
  22   22   22     O    8   --   5.48441019E+01  8.38676972E+00 -2.50370035E+00  6.32660680E+00
  23   23   23     O    8   --   5.11810891E+01  8.35664432E+00 -2.62402098E+00  6.32075945E+00
  24   24   24     O    8   --   5.11371684E+01  8.35988814E+00 -2.52002490E+00  6.32031133E+00
  25   25   25     O    8   --   5.46336781E+01  8.31497743E+00 -2.44920579E+00  6.32670839E+00
  26   26   26     O    8   --   4.95781038E+01  8.28708878E+00 -2.67807444E+00  6.31346172E+00
  27   27   27     O    8   --   5.08086649E+01  8.31730054E+00 -2.55060579E+00  6.32372589E+00
  28   28   28     O    8   --   5.41833417E+01  8.37349130E+00 -2.43633979E+00  6.32744313E+00
  29   29   29     O    8   --   5.08655773E+01  8.31288560E+00 -2.64777504E+00  6.32020368E+00
  30   30   30     O    8   --   5.40284208E+01  8.30834301E+00 -2.51192531E+00  6.31806770E+00
  31   31   31     O    8   --   5.17556702E+01  8.34274630E+00 -2.47941267E+00  6.33181391E+00
  32   32   32     O    8   --   5.38181187E+01  8.31205477E+00 -2.48975160E+00  6.32020464E+00
  33   33   33     O    8   --   5.01243686E+01  8.29382181E+00 -2.71121887E+00  6.30256684E+00
  34   34   34     O    8   --   5.46531693E+01  8.30001583E+00 -2.33082209E+00  6.31540141E+00
  35   35   35     O    8   --   4.92558924E+01  8.45450364E+00 -2.59326387E+00  6.33349901E+00
  36   36   36     O    8   --   5.11534279E+01  8.32113234E+00 -2.52609349E+00  6.32066892E+00
  37   37   37     Cl   17  --   1.26077560E+02  1.76055454E+01 -1.17411760E+00  7.10043782E+00
  38   38   38     Cl   17  --   1.22948506E+02  1.70161664E+01 -1.25665248E+00  7.09884683E+00
  39   39   39     Cl   17  --   1.22966528E+02  1.71605087E+01 -1.25866873E+00  7.09901739E+00
  40   40   40     V    23  --   1.10229547E+02  2.19885284E+01  4.69023457E+00  1.24839816E+01
  41   41   41     V    23  --   1.08617899E+02  2.23010391E+01  4.44901702E+00  1.26216483E+01
  42   42   42     V    23  --   1.12131129E+02  2.20830304E+01  4.30188797E+00  1.26081234E+01
  43   43   43     V    23  --   1.07762674E+02  2.63248853E+01  4.42929653E+00  1.26204055E+01
  44   44   44     V    23  --   1.14859108E+02  2.20151545E+01  4.16752560E+00  1.26205507E+01
  45   45   45     V    23  --   1.08435616E+02  2.18869785E+01  4.41161566E+00  1.25891672E+01
  46   46   46     V    23  --   1.08451518E+02  2.18702354E+01  4.68921747E+00  1.25043621E+01
  47   47   47     V    23  --   1.14868509E+02  2.19132671E+01  4.16828526E+00  1.26204933E+01
  48   48   48     V    23  --   1.08455020E+02  2.27897978E+01  4.39289033E+00  1.25899699E+01
  49   49   49     Sn   50  --   1.26741350E+02  7.24822694E+01  4.57629586E+00  1.33750043E+01
  50   50   50     Sn   50  --   1.83182576E+02  4.77689463E+01  2.33514076E+00  1.35835915E+01
  51   51   51     Sn   50  --   1.35475521E+02  5.27825632E+01  4.36838056E+00  1.34056583E+01
  52   52   52     Sn   50  --   1.31021960E+02  4.79583529E+01  4.77346741E+00  1.33707950E+01
  53   53   53     Sn   50  --   1.86030153E+02  4.78621178E+01  2.25326977E+00  1.35800815E+01
  54   54   54     Sn   50  --   1.83215566E+02  4.78362501E+01  2.33248238E+00  1.35835058E+01
  55   55   55     Sn   50  --   1.31959698E+02  4.78860598E+01  4.81337135E+00  1.33635620E+01
  56   56   56     Sn   50  --   1.87136080E+02  4.79800017E+01  2.22060558E+00  1.35750692E+01
  57   57   57     Sn   50  --   1.34500326E+02  4.74745259E+01  4.42689773E+00  1.33968628E+01
  58   58   58     Sn   50  --   1.26778394E+02  5.50129773E+01  4.67316013E+00  1.33749157E+01
  59   59   59     Sn   50  --   1.85916262E+02  4.77017784E+01  2.25896506E+00  1.35768590E+01
  60   60   60     Sn   50  --   1.31973162E+02  4.76928757E+01  4.80987466E+00  1.33635448E+01
  61   61   61     Sn   50  --   1.30991018E+02  4.83654634E+01  4.77421716E+00  1.33711899E+01
  62   62   62     Sn   50  --   1.86070266E+02  4.78418845E+01  2.24992413E+00  1.35800528E+01
  63   63   63     Sn   50  --   1.34480859E+02  4.75072877E+01  4.42894688E+00  1.33967125E+01
------------------------------------------------------------------------------------------------
  Sum                            5.54177187E+03  1.30902376E+03  2.79899659E-10  5.64000002E+02
```

critic2 took 16.6 s, reading the grids included, with 16 threads (AMD EPYC).

| Element | Valence | Mean N | Hirshfeld charge (e) | Bader charge (e) |
| --- | --- | --- | --- | --- |
| V | 13 | 12.584 | +0.416 | +2.056 |
| Sn | 14 | 13.460 | +0.540 | +1.985 |
| Cl | 7 | 7.099 | -0.099 | -0.692 |
| O | 6 | 6.321 | -0.321 | -1.283 |

The nominal charges are oxidation states that were assumed with the composition, and not calculated, so they need not be this structure's. Against them the mean Bader charges are V +2.06 for +5 (41%), Sn +1.98 for +2 (99%), Cl -0.69 for -1 (69%) and O -1.28 for -2 (64%).

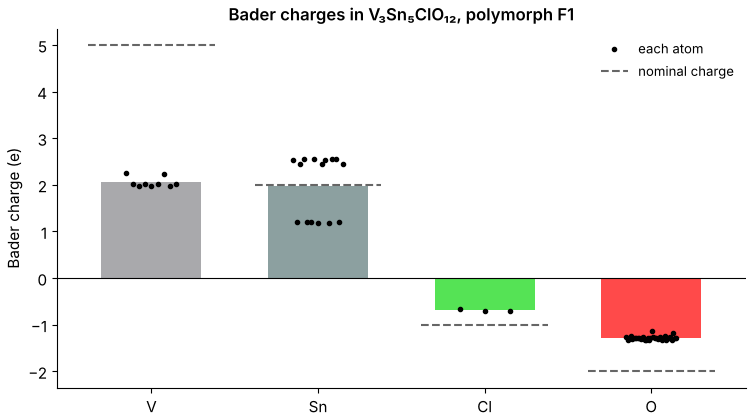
The Bader charge of each atom (dots) and each element's mean (bars), with the assumed nominal charges (dashed).

Neighbours are pairs with no third atom in the sphere that they span, and within 1.2 times either atom's nearest distance, with each distance scaled by the two covalent radii. A contact with under a fifth of the density of the densest one between the same elements is left out, as is one whose line dips twice. Along each pair's straight line the density of all electrons was interpolated, and its least value found. That lies close to the bond critical point of an unbent bond. It is low where closed shells touch, and higher where electrons are shared. Its place divides the distance into two radii.

| Pair | Distance (Å) | In the cell | Least density (e/Å³) | First radius (Å) | Second radius (Å) |
| --- | --- | --- | --- | --- | --- |
| Sn8–O1 | 2.019 | 2 | 0.753 | 1.03 | 0.99 |
| Sn1–O21 | 2.024 | 1 | 0.739 | 1.03 | 0.99 |
| Sn1–O21 | 2.025 | 1 | 0.738 | 1.03 | 0.99 |
| Sn4–O7 | 2.029 | 1 | 0.733 | 1.03 | 0.99 |
| Sn4–O7 | 2.031 | 1 | 0.730 | 1.04 | 1.00 |
| Sn1–O12 | 2.032 | 2 | 0.728 | 1.04 | 1.00 |
| Sn6–O3 | 2.036 | 2 | 0.710 | 1.04 | 1.00 |
| Sn8–O13 | 2.039 | 2 | 0.725 | 1.04 | 1.00 |
| Sn4–O18 | 2.041 | 2 | 0.709 | 1.04 | 1.00 |
| Sn1–O18 | 2.045 | 2 | 0.694 | 1.04 | 1.00 |
| Sn6–O21 | 2.047 | 2 | 0.694 | 1.04 | 1.00 |
| Sn3–O10 | 2.051 | 1 | 0.700 | 1.05 | 1.00 |
| Sn3–O10 | 2.052 | 1 | 0.700 | 1.05 | 1.01 |
| Sn4–O1 | 2.056 | 2 | 0.686 | 1.05 | 1.01 |
| Sn4–O9 | 2.062 | 1 | 0.670 | 1.05 | 1.01 |
| Sn4–O9 | 2.063 | 1 | 0.669 | 1.05 | 1.01 |
| Sn6–O15 | 2.064 | 1 | 0.667 | 1.05 | 1.01 |
| Sn6–O15 | 2.065 | 1 | 0.666 | 1.05 | 1.01 |
| Sn6–O20 | 2.067 | 1 | 0.674 | 1.05 | 1.01 |
| Sn6–O20 | 2.068 | 1 | 0.673 | 1.05 | 1.01 |
| Sn5–O3 | 2.069 | 2 | 0.650 | 1.06 | 1.01 |
| Sn4–O6 | 2.073 | 1 | 0.668 | 1.06 | 1.02 |
| Sn6–O10 | 2.073 | 2 | 0.654 | 1.06 | 1.02 |
| Sn4–O6 | 2.074 | 1 | 0.667 | 1.06 | 1.02 |
| Sn6–O8 | 2.086 | 1 | 0.648 | 1.06 | 1.02 |
| Sn6–O8 | 2.087 | 1 | 0.646 | 1.06 | 1.02 |
| Sn2–O9 | 2.088 | 2 | 0.626 | 1.06 | 1.02 |
| Sn8–O4 | 2.095 | 2 | 0.646 | 1.07 | 1.03 |
| Sn1–O17 | 2.101 | 2 | 0.631 | 1.07 | 1.03 |
| Sn7–O15 | 2.101 | 1 | 0.606 | 1.07 | 1.03 |
| Sn1–O5 | 2.106 | 2 | 0.623 | 1.07 | 1.03 |
| Sn3–O11 | 2.107 | 2 | 0.623 | 1.07 | 1.03 |
| Sn8–O16 | 2.112 | 1 | 0.619 | 1.08 | 1.03 |
| Sn1–O2 | 2.113 | 2 | 0.608 | 1.08 | 1.04 |
| Sn8–O16 | 2.113 | 1 | 0.619 | 1.08 | 1.04 |
| Sn8–O11 | 2.116 | 2 | 0.611 | 1.08 | 1.04 |
| Sn4–O22 | 2.122 | 1 | 0.590 | 1.08 | 1.04 |
| Sn4–O22 | 2.123 | 1 | 0.588 | 1.08 | 1.04 |
| Sn3–O16 | 2.131 | 1 | 0.591 | 1.09 | 1.04 |
| Sn9–O22 | 2.179 | 1 | 0.513 | 1.11 | 1.07 |
| Sn5–O2 | 2.205 | 1 | 0.493 | 1.12 | 1.08 |
| Sn5–O2 | 2.206 | 1 | 0.492 | 1.13 | 1.08 |
| Sn7–O14 | 2.258 | 1 | 0.439 | 1.15 | 1.11 |
| Sn9–O24 | 2.325 | 1 | 0.377 | 1.19 | 1.14 |
| Sn2–O17 | 2.372 | 1 | 0.345 | 1.21 | 1.16 |
| Sn2–O17 | 2.375 | 1 | 0.343 | 1.21 | 1.16 |
| Sn2–O11 | 2.429 | 1 | 0.302 | 1.24 | 1.19 |
| Sn2–O11 | 2.431 | 1 | 0.300 | 1.24 | 1.19 |
| Sn9–O5 | 2.527 | 1 | 0.251 | 1.29 | 1.24 |
| V7–O19 | 1.768 | 1 | 1.154 | 0.90 | 0.87 |
| V1–O23 | 1.797 | 1 | 1.076 | 0.92 | 0.88 |
| V5–O4 | 1.889 | 2 | 0.816 | 0.94 | 0.94 |
| V2–O8 | 1.919 | 1 | 0.709 | 0.94 | 0.98 |
| V6–O20 | 1.941 | 1 | 0.676 | 0.95 | 0.99 |
| V6–O20 | 1.943 | 1 | 0.672 | 0.95 | 0.99 |
| V2–O7 | 1.947 | 1 | 0.658 | 0.95 | 0.99 |
| V6–O7 | 1.948 | 1 | 0.672 | 0.95 | 0.99 |
| V6–O7 | 1.957 | 1 | 0.658 | 0.96 | 1.00 |
| V2–O7 | 1.958 | 1 | 0.634 | 0.96 | 1.00 |
| V7–O9 | 1.959 | 2 | 0.675 | 0.96 | 1.00 |
| V4–O6 | 1.964 | 1 | 0.628 | 0.96 | 1.00 |
| V4–O21 | 1.966 | 1 | 0.619 | 0.96 | 1.00 |
| V4–O21 | 1.968 | 1 | 0.614 | 0.96 | 1.00 |
| V1–O3 | 1.975 | 1 | 0.647 | 0.97 | 1.01 |
| V5–O10 | 1.975 | 2 | 0.620 | 0.97 | 1.01 |
| V1–O3 | 1.976 | 1 | 0.646 | 0.97 | 1.01 |
| V3–O24 | 1.980 | 1 | 0.631 | 0.97 | 1.01 |
| V1–O20 | 1.991 | 1 | 0.629 | 0.98 | 1.02 |
| V1–O20 | 1.992 | 1 | 0.627 | 0.98 | 1.02 |
| V3–O1 | 1.994 | 2 | 0.603 | 0.98 | 1.02 |
| V4–O14 | 2.000 | 1 | 0.586 | 0.98 | 1.02 |
| V7–O18 | 2.001 | 1 | 0.601 | 0.98 | 1.02 |
| V7–O18 | 2.002 | 1 | 0.600 | 0.98 | 1.02 |
| V5–O24 | 2.006 | 2 | 0.586 | 0.98 | 1.02 |
| V6–O19 | 2.011 | 1 | 0.530 | 0.99 | 1.03 |
| V6–O19 | 2.012 | 1 | 0.528 | 0.99 | 1.03 |
| V2–O5 | 2.029 | 1 | 0.548 | 0.99 | 1.03 |
| V5–O23 | 2.035 | 1 | 0.507 | 0.98 | 1.06 |
| V5–O23 | 2.036 | 1 | 0.506 | 0.98 | 1.06 |
| V4–O17 | 2.045 | 2 | 0.517 | 0.98 | 1.06 |
| V1–O12 | 2.048 | 1 | 0.541 | 1.00 | 1.04 |
| V6–O14 | 2.051 | 1 | 0.522 | 1.00 | 1.05 |
| V6–O14 | 2.056 | 1 | 0.514 | 1.01 | 1.05 |
| V6–O17 | 2.057 | 2 | 0.516 | 1.01 | 1.05 |
| V2–O2 | 2.079 | 1 | 0.472 | 1.00 | 1.08 |
| V2–O2 | 2.080 | 1 | 0.468 | 1.00 | 1.08 |
| V3–O4 | 2.081 | 2 | 0.490 | 1.02 | 1.06 |
| V6–O2 | 2.086 | 1 | 0.457 | 1.00 | 1.08 |
| V6–O2 | 2.088 | 1 | 0.454 | 1.00 | 1.09 |
| V5–O11 | 2.101 | 2 | 0.444 | 1.01 | 1.09 |
| V7–O13 | 2.112 | 1 | 0.462 | 1.03 | 1.08 |
| V3–O22 | 2.271 | 1 | 0.291 | 1.07 | 1.20 |
| Sn3–Cl1 | 2.426 | 1 | 0.497 | 1.14 | 1.29 |
| Sn8–Cl2 | 2.522 | 1 | 0.394 | 1.19 | 1.34 |
| Sn8–Cl2 | 2.523 | 1 | 0.393 | 1.19 | 1.34 |
| Sn2–Sn2 | 3.073 | 1 | 0.261 | 1.54 | 1.54 |
| Sn5–Sn5 | 3.074 | 1 | 0.255 | 1.54 | 1.54 |
| Sn5–Sn7 | 3.127 | 2 | 0.239 | 1.56 | 1.56 |
| Sn2–Sn9 | 3.130 | 2 | 0.243 | 1.56 | 1.56 |
| V5–Cl2 | 2.515 | 2 | 0.266 | 1.11 | 1.41 |
| V3–Cl1 | 2.846 | 1 | 0.121 | 1.25 | 1.59 |

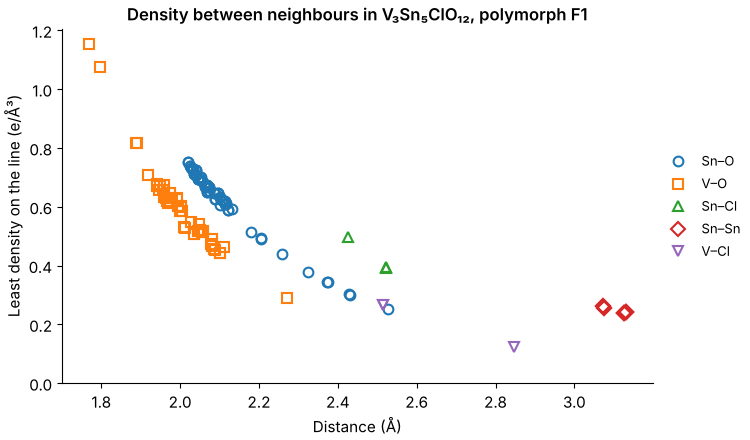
The least electron density on the straight line between each pair of neighbours, against their distance.

This is the density in e/Å³ along the densest contact of each pair of elements, against the share of the way from the first atom to the second.

| Share | Sn–O, 2.02 Å | V–O, 1.77 Å | Sn–Cl, 2.43 Å | Sn–Sn, 3.07 Å | V–Cl, 2.51 Å |
| --- | --- | --- | --- | --- | --- |
| 0.15 | 33.6 | 19.1 | 25.7 | 16 | 11.2 |
| 0.20 | 22 | 12.1 | 13.8 | 5.43 | 6.19 |
| 0.25 | 12.2 | 8.62 | 5.84 | 1.83 | 2.77 |
| 0.30 | 5.86 | 5.34 | 2.39 | 0.782 | 1.17 |
| 0.35 | 2.77 | 3.13 | 1.1 | 0.454 | 0.523 |
| 0.40 | 1.44 | 1.91 | 0.643 | 0.329 | 0.306 |
| 0.45 | 0.913 | 1.33 | 0.507 | 0.276 | 0.267 |
| 0.50 | 0.758 | 1.16 | 0.513 | 0.261 | 0.313 |
| 0.55 | 0.802 | 1.24 | 0.608 | 0.276 | 0.423 |
| 0.60 | 1 | 1.56 | 0.789 | 0.329 | 0.61 |
| 0.65 | 1.39 | 2.1 | 1.06 | 0.454 | 0.893 |
| 0.70 | 2.02 | 2.93 | 1.43 | 0.782 | 1.28 |
| 0.75 | 3 | 4.1 | 1.81 | 1.83 | 1.72 |
| 0.80 | 4.4 | 5.58 | 2.34 | 5.43 | 2.21 |
| 0.85 | 6.18 | 7.55 | 6.07 | 16 | 5.13 |

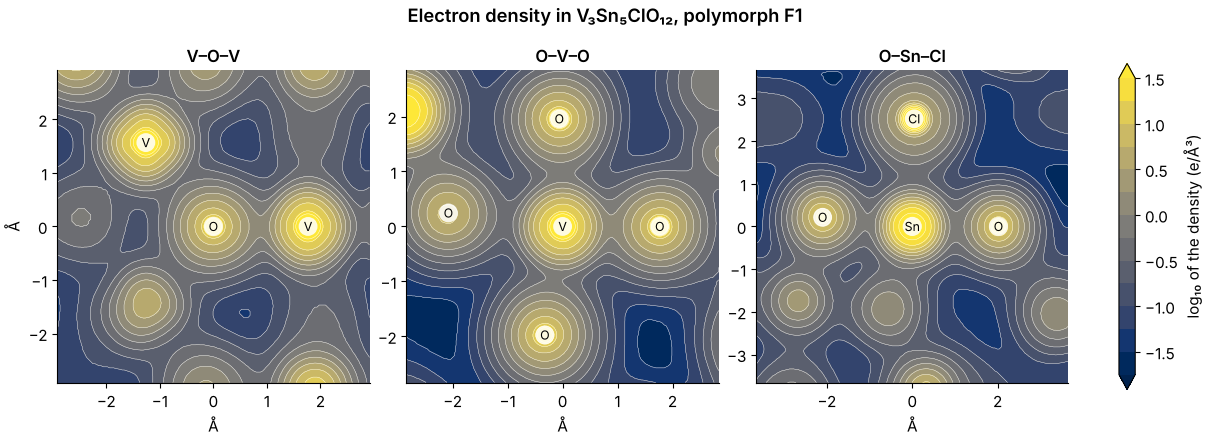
The density of all electrons in planes through V–O–V, O–V–O and O–Sn–Cl, with contours a quarter of a decade apart. Atoms within 0.35 Å of a plane are labelled.

The electron localisation function, ELF, is near 1 where electrons pair, 0.5 in a uniform gas, and near 0 between closed shells. It was found from the smooth valence orbitals, as the mean of the two spins', on a grid of 54×54×80 points, so it is only qualitative near a nucleus, and means nothing inside the cores. These are its values along the same lines.

| Share | Sn–O | V–O | Sn–Cl | Sn–Sn | V–Cl |
| --- | --- | --- | --- | --- | --- |
| 0.25 | 0.04 | 0.79 | 0.11 | 0.29 | 0.69 |
| 0.30 | 0.10 | 0.75 | 0.21 | 0.39 | 0.44 |
| 0.35 | 0.19 | 0.60 | 0.26 | 0.43 | 0.16 |
| 0.40 | 0.24 | 0.41 | 0.25 | 0.54 | 0.06 |
| 0.45 | 0.26 | 0.27 | 0.28 | 0.68 | 0.10 |
| 0.50 | 0.30 | 0.27 | 0.45 | 0.72 | 0.34 |
| 0.55 | 0.44 | 0.46 | 0.67 | 0.68 | 0.65 |
| 0.60 | 0.64 | 0.69 | 0.79 | 0.54 | 0.81 |
| 0.65 | 0.78 | 0.81 | 0.83 | 0.43 | 0.85 |
| 0.70 | 0.82 | 0.82 | 0.83 | 0.39 | 0.86 |
| 0.75 | 0.80 | 0.79 | 0.79 | 0.29 | 0.83 |

| Pair | Mean ELF where the density is least |
| --- | --- |
| Sn–O | 0.28 |
| V–O | 0.16 |
| Sn–Cl | 0.29 |
| Sn–Sn | 0.70 |
| V–Cl | 0.07 |

Its maxima above 0.6 that lie over 0.45 Å from every nucleus mark bonding pairs, lone pairs, or the closed outer shell of an anion or a cation. One this close to a heavy atom can lie inside its core. In a void with almost no density the function is unreliable. Those over 0.5 Å beyond the nearest atom's covalent radius aren't listed. This is the highest beside each site.

| Nearest site | ELF | Fractional position | Distance (Å) | Next nearest | Its distance (Å) |
| --- | --- | --- | --- | --- | --- |
| Cl1 | 0.90 | 0.389 0.537 0.600 | 0.78 | Cl2 | 2.45 |
| Cl2 | 0.90 | 0.685 0.185 0.600 | 0.78 | Cl1 | 2.35 |
| O16 | 0.88 | 0.130 0.130 0.525 | 0.63 | Sn7 | 2.16 |
| O13 | 0.88 | 0.963 0.981 0.775 | 0.61 | Sn8 | 2.17 |
| O1 | 0.88 | 0.315 0.630 0.775 | 0.57 | V3 | 2.24 |
| O15 | 0.88 | 0.241 0.241 0.400 | 0.62 | Sn7 | 2.19 |
| O22 | 0.87 | 0.611 0.611 0.812 | 0.66 | V3 | 1.62 |
| O12 | 0.87 | 0.852 0.870 0.138 | 0.60 | Sn1 | 2.08 |
| O4 | 0.87 | 0.481 0.759 0.550 | 0.59 | V3 | 2.25 |
| O6 | 0.87 | 0.389 0.389 0.938 | 0.61 | V4 | 2.13 |
| O10 | 0.87 | 0.556 0.204 0.462 | 0.58 | V5 | 2.16 |
| O18 | 0.87 | 0.741 0.037 0.938 | 0.63 | Sn1 | 2.16 |
| O21 | 0.87 | 0.204 0.519 0.125 | 0.60 | V4 | 2.05 |
| O8 | 0.87 | 0.463 0.463 0.300 | 0.58 | V2 | 2.14 |
| O9 | 0.87 | 0.944 0.259 0.838 | 0.61 | V7 | 2.08 |
| O11 | 0.87 | 0.463 0.037 0.638 | 0.62 | V5 | 1.49 |
| O2 | 0.86 | 0.481 0.722 0.200 | 0.60 | V2 | 1.51 |
| O5 | 0.86 | 0.667 0.685 0.062 | 0.57 | V2 | 1.46 |
| O3 | 0.86 | 0.907 0.593 0.388 | 0.59 | V1 | 2.01 |
| O17 | 0.86 | 0.352 0.130 0.038 | 0.62 | V4 | 1.46 |
| O14 | 0.86 | 0.056 0.167 0.188 | 0.63 | V6 | 1.44 |
| O20 | 0.86 | 0.833 0.148 0.238 | 0.60 | V6 | 1.43 |
| O7 | 0.86 | 0.667 0.444 0.075 | 0.58 | V2 | 1.43 |
| O24 | 0.86 | 0.815 0.722 0.638 | 0.61 | V5 | 1.45 |
| O19 | 0.86 | 0.981 0.093 0.088 | 0.62 | V6 | 1.41 |
| O23 | 0.85 | 0.889 0.778 0.475 | 0.60 | V5 | 1.50 |
| V4 | 0.85 | 0.259 0.259 0.062 | 0.53 | O17 | 1.75 |
| V3 | 0.85 | 0.648 0.574 0.712 | 0.49 | O24 | 1.79 |
| V2 | 0.85 | 0.556 0.556 0.112 | 0.50 | O7 | 1.69 |
| V5 | 0.83 | 0.593 0.926 0.600 | 0.50 | O24 | 1.76 |
| V6 | 0.83 | 0.926 0.259 0.162 | 0.51 | O14 | 1.77 |
| V1 | 0.83 | 0.852 0.852 0.275 | 0.48 | O12 | 1.60 |
| V7 | 0.82 | 0.963 0.074 0.938 | 0.52 | O9 | 1.54 |
| Sn2 | 0.72 | 0.278 0.278 0.825 | 1.55 | Sn2 | 1.56 |
| Sn9 | 0.71 | 0.944 0.611 0.838 | 1.57 | Sn2 | 1.59 |
| Sn5 | 0.70 | 0.574 0.574 0.388 | 1.56 | Sn5 | 1.57 |
| Sn7 | 0.69 | 0.926 0.259 0.375 | 1.55 | Sn5 | 1.58 |

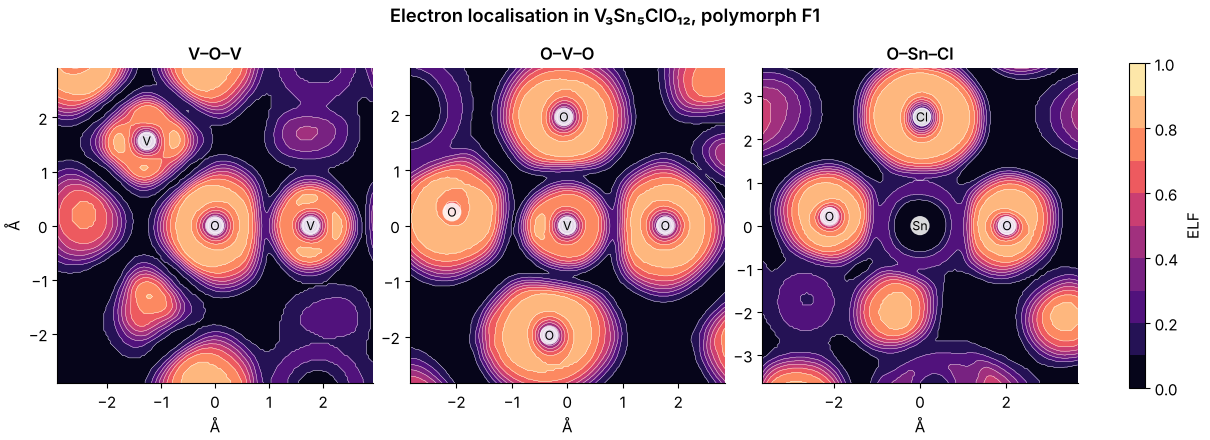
The electron localisation function of the valence electrons in planes through V–O–V, O–V–O and O–Sn–Cl. Atoms within 0.35 Å of a plane are labelled, and values inside their cores mean nothing. Any specks or ragged edges where the density is low are numerical noise.

VASP averages an electron's electrostatic energy in the smooth density over a small sphere round each nucleus. Between atoms of one element, a lower energy tends to bind the core electrons more tightly. It isn't a core level, which also feels exchange and correlation, and the true shape of the atom's own shells inside its sphere. So calculated core levels can split by more or less. These are VASP's values in eV, with the atoms in order of atomic number.

```
 average (electrostatic) potential at core
       1-118.2441       2-118.0039       3-118.0762       4-118.0997       5-118.1664
       6-118.1100       7-117.7165       8-118.2547       9-118.1558      10-118.3608
      11-118.3330      12-117.9377      13-118.3815      14-117.9128      15-118.1197
      16-118.5313      17-117.9178      18-118.2994      19-118.4143      20-118.1026
      21-118.1535      22-118.3619      23-118.3353      24-117.8616      25-118.2451
      26-118.0103      27-118.0746      28-118.0991      29-117.9191      30-118.2965
      31-117.6837      32-118.0965      33-118.4811      34-118.3021      35-118.2515
      36-117.8553      37-147.4297      38-147.6315      39-147.6297      40-102.3627
      41 -99.8515      42-100.6125      43 -99.9493      44-100.4940      45-100.2451
      46-102.2536      47-100.4945      48-100.2335      49 -79.9937      50 -79.9960
      51 -80.5795      52 -80.0687      53 -79.9542      54 -79.9970      55 -80.0739
      56 -80.0189      57 -80.5863      58 -79.9954      59 -80.1327      60 -80.0768
      61 -80.0627      62 -79.9562      63 -80.5875
```

| Site | Energy at the core (eV) | Below the element's mean (eV) | Madelung potential of the Bader charges (V) | Of the nominal charges (V) |
| --- | --- | --- | --- | --- |
| V1 | -102.363 | +1.64 | -27.16 | -47.64 |
| V2 | -99.852 | -0.87 | -24.70 | -49.41 |
| V3 | -100.612 | -0.11 | -22.03 | -46.06 |
| V4 | -99.949 | -0.77 | -24.91 | -49.24 |
| V5 | -100.494 | -0.23 | -21.89 | -42.39 |
| V6 | -100.239 | -0.48 | -24.66 | -42.61 |
| V7 | -102.254 | +1.53 | -26.38 | -54.87 |
| Sn1 | -79.995 | -0.14 | -26.87 | -29.17 |
| Sn2 | -79.996 | -0.14 | -11.63 | -20.09 |
| Sn3 | -80.579 | +0.44 | -23.56 | -30.69 |
| Sn4 | -80.066 | -0.07 | -26.79 | -32.16 |
| Sn5 | -79.955 | -0.18 | -11.83 | -16.71 |
| Sn6 | -80.075 | -0.06 | -27.31 | -30.54 |
| Sn7 | -80.019 | -0.12 | -11.58 | -16.29 |
| Sn8 | -80.587 | +0.45 | -23.80 | -30.65 |
| Sn9 | -80.133 | -0.01 | -11.14 | -19.08 |
| Cl1 | -147.430 | -0.13 | +5.55 | +6.08 |
| Cl2 | -147.631 | +0.07 | +6.28 | +9.21 |
| O1 | -118.245 | +0.10 | +16.33 | +19.02 |
| O2 | -118.007 | -0.14 | +14.79 | +29.07 |
| O3 | -118.075 | -0.07 | +14.28 | +23.92 |
| O4 | -118.099 | -0.04 | +15.31 | +30.54 |
| O5 | -118.166 | +0.02 | +15.38 | +20.50 |
| O6 | -118.110 | -0.03 | +15.63 | +18.32 |
| O7 | -117.700 | -0.44 | +14.76 | +27.28 |
| O8 | -118.255 | +0.11 | +15.64 | +21.50 |
| O9 | -118.155 | +0.01 | +14.83 | +20.37 |
| O10 | -118.361 | +0.22 | +16.61 | +21.69 |
| O11 | -118.334 | +0.19 | +16.68 | +20.04 |
| O12 | -117.938 | -0.21 | +14.85 | +19.60 |
| O13 | -118.382 | +0.24 | +16.27 | +14.53 |
| O14 | -117.913 | -0.23 | +14.28 | +38.83 |
| O15 | -118.120 | -0.02 | +14.84 | +12.86 |
| O16 | -118.531 | +0.39 | +16.76 | +11.59 |
| O17 | -117.918 | -0.23 | +14.74 | +29.05 |
| O18 | -118.298 | +0.15 | +16.17 | +17.41 |
| O19 | -118.414 | +0.27 | +13.58 | +38.17 |
| O20 | -118.100 | -0.04 | +14.91 | +32.09 |
| O21 | -117.858 | -0.29 | +15.23 | +19.55 |
| O22 | -118.481 | +0.34 | +15.41 | +18.46 |
| O23 | -118.302 | +0.16 | +14.80 | +41.56 |
| O24 | -118.251 | +0.11 | +15.97 | +39.78 |

The Madelung potentials are Ewald sums over point charges at the other nuclei. A higher one binds electrons more tightly, but it leaves out the atom's own charge and the shapes of its neighbours, so it need not follow small shifts. Their energy, E = ½ Σ qV, is -14.62 eV per atom with the Bader charges and -36.76 with the nominal ones.
